# Permittivity and Born charges: RbMgAuBr4, polymorph S3

The nominal charges in RbMgAuBr4 are Rb +1, Mg +2, Au +1 and Br -1.

## The electrons' response

A steady field polarises the electrons while the nuclei stay where they are. Density-functional perturbation theory gives that response, local fields included, here in r²SCAN in our DFT code, starting from a mesh of 3×2×2 k-points. The cell is the one that was relaxed for the vibrations, in r²SCAN+rVV10, and the axes are its Cartesian ones. The gap in this run is 2.51 eV.

It printed the following, with the sites numbered from 0 in the order Mg1, Mg2, Mg3, Mg4, Br1, Br2, Br3, Br4, Br5, Br6, Br7, Br8, Br9, Br10, Br11, Br12, Br13, Br14, Br15, Br16, Rb1, Rb2, Rb3, Rb4, Au1, Au2, Au3, Au4.

```
  ε∞ (high-frequency dielectric tensor):
        3.438826    -0.004264     0.085337
       -0.004264     3.423180     0.076147
        0.085337     0.076147     3.508387
  Born effective charges Z* (e; rows j = field, columns β = displacement):
    site 0:
         2.33371   -0.04934    0.03756
         0.00058    2.27452   -0.05374
        -0.00080   -0.03880    2.26903
    site 1:
         2.27296    0.08149   -0.01477
         0.09150    2.24032    0.02240
         0.10340   -0.17177    2.37316
    site 2:
         2.26409   -0.09734    0.18021
        -0.09371    2.27725    0.09494
        -0.04096    0.06392    2.29235
    site 3:
         2.34128    0.07239    0.07784
         0.11932    2.24775    0.07390
         0.18144   -0.19316    2.47584
    site 4:
        -1.13809    0.08367    0.17030
         0.05751   -1.05632    0.10895
         0.23830    0.16259   -1.44240
    site 5:
        -0.66318    0.11026   -0.13328
         0.11484   -0.61145    0.04067
        -0.06297   -0.05616   -1.46160
    site 6:
        -0.87193   -0.05873   -0.08420
        -0.11853   -0.58243   -0.08014
        -0.09095   -0.05843   -1.19696
    site 7:
        -0.62724    0.00451   -0.28106
         0.02355   -0.48627    0.02677
        -0.27217   -0.07487   -1.55590
    site 8:
        -0.58403    0.02592   -0.19014
         0.02985   -0.64978   -0.45221
        -0.14474   -0.25141   -0.68935
    site 9:
        -1.28685   -0.24050    0.15229
        -0.11672   -0.97771   -0.02513
         0.08873    0.00642   -0.77693
    site 10:
        -1.14425   -0.17266   -0.02784
        -0.12142   -0.79256    0.23969
        -0.12367    0.19208   -0.75401
    site 11:
        -0.75208    0.08819    0.16771
         0.00290   -1.30644   -0.31187
         0.05361   -0.12184   -0.87017
    site 12:
        -1.24413    0.09367    0.14720
         0.13497   -1.51461   -0.13532
         0.18087   -0.06035   -0.88139
    site 13:
        -1.23703   -0.09796   -0.20658
        -0.17865   -1.59524   -0.08824
        -0.22091   -0.09043   -0.82607
    site 14:
        -1.20606    0.08728    0.12588
         0.16358   -1.57961   -0.13970
         0.18889   -0.09703   -0.91761
    site 15:
        -1.27620   -0.16077   -0.28587
        -0.23396   -1.60881   -0.10305
        -0.28443   -0.17418   -0.90951
    site 16:
        -1.24093   -0.20739    0.04626
        -0.23414   -0.94205   -0.02916
         0.00958    0.00604   -1.39370
    site 17:
        -1.20077    0.25586   -0.05058
         0.26167   -0.87635    0.07584
        -0.03294    0.10611   -1.33208
    site 18:
        -1.17611   -0.19648   -0.03594
        -0.20451   -0.98451   -0.02722
        -0.03781   -0.05536   -1.26809
    site 19:
        -1.20623    0.23340   -0.05531
         0.26776   -0.88827    0.08921
        -0.02294    0.07712   -1.38312
    site 20:
         1.21124    0.02334   -0.04245
         0.08683    1.30630   -0.03850
        -0.01270   -0.09726    1.38739
    site 21:
         1.34982   -0.05348   -0.00910
         0.00516    1.11610    0.03217
         0.00750    0.01544    1.21846
    site 22:
         1.32260    0.03424   -0.10232
        -0.02552    1.39559   -0.03203
         0.00699    0.01157    1.18336
    site 23:
         1.25220   -0.02846    0.03015
        -0.00380    1.19146    0.10566
         0.01775    0.08353    1.39400
    site 24:
         0.27598   -0.47860   -0.13211
        -0.51814    0.60841    0.43170
        -0.14465    0.50098    0.87211
    site 25:
         0.97561    0.66187    0.07634
         0.55831    0.58819   -0.31036
         0.00662   -0.24274    0.27932
    site 26:
         0.41016   -0.12054    0.07619
        -0.25805    0.76784    0.33113
         0.00063    0.41374    1.08147
    site 27:
         0.84545    0.10615    0.36360
         0.18882    0.43865    0.15364
         0.40834    0.14424    0.83242
  Z* charge neutrality: 1.529e-1 e pre-enforcement
  solved inside a basis spanned on kpoints, on 6×4×4 k-points, taken by the longest dipole's decay: ε∞ is read to err by 1.3e-2, Z* by 1.3e-1 e
```

From the change between its meshes, our DFT code puts the error of ε∞ at 0.013 and that of the charges at 0.13 e.

The principal values of the electronic permittivity ε∞ are 3.346, 3.435 and 3.589, with a mean of 3.457. Their square roots, 1.829, 1.853 and 1.895, are the refractive indices well below the gap and above the vibrations.

## Born charges

A Born charge Z*(αβ) is the dipole along α that appears for each Å that the atom moves along β, which is also the force along β in a field along α. The charges have to sum to zero over the cell. Our DFT code's raw ones missed that by 0.15 e, which it took off itself. The printed tensors come to the following in e, for one atom of each site:

| Site | Atoms | Mean | Principal values of the symmetric part |
| --- | --- | --- | --- |
| Mg1 | 1 | 2.292 | 2.23 2.29 2.36 |
| Mg2 | 1 | 2.295 | 2.14 2.34 2.41 |
| Mg3 | 1 | 2.278 | 2.11 2.35 2.37 |
| Mg4 | 1 | 2.355 | 2.14 2.37 2.55 |
| Br1 | 1 | -1.212 | -1.56 -1.16 -0.92 |
| Br2 | 1 | -0.912 | -1.47 -0.75 -0.52 |
| Br3 | 1 | -0.884 | -1.23 -0.87 -0.55 |
| Br4 | 1 | -0.890 | -1.63 -0.56 -0.48 |
| Br5 | 1 | -0.641 | -1.05 -0.62 -0.26 |
| Br6 | 1 | -1.014 | -1.39 -0.92 -0.74 |
| Br7 | 1 | -0.897 | -1.20 -0.98 -0.52 |
| Br8 | 1 | -0.976 | -1.41 -0.85 -0.67 |
| Br9 | 1 | -1.213 | -1.59 -1.24 -0.81 |
| Br10 | 1 | -1.219 | -1.67 -1.25 -0.73 |
| Br11 | 1 | -1.234 | -1.65 -1.21 -0.84 |
| Br12 | 1 | -1.265 | -1.78 -1.27 -0.75 |
| Br13 | 1 | -1.192 | -1.40 -1.35 -0.82 |
| Br14 | 1 | -1.136 | -1.42 -1.26 -0.73 |
| Br15 | 1 | -1.143 | -1.34 -1.23 -0.86 |
| Br16 | 1 | -1.159 | -1.44 -1.29 -0.75 |
| Rb1 | 1 | 1.302 | 1.19 1.28 1.44 |
| Rb2 | 1 | 1.228 | 1.11 1.22 1.35 |
| Rb3 | 1 | 1.301 | 1.17 1.34 1.40 |
| Rb4 | 1 | 1.279 | 1.15 1.26 1.43 |
| Au1 | 1 | 0.586 | -0.12 0.48 1.39 |
| Au2 | 1 | 0.614 | -0.05 0.46 1.44 |
| Au3 | 1 | 0.753 | 0.27 0.65 1.33 |
| Au4 | 1 | 0.706 | 0.39 0.45 1.28 |

The mean Born charges are +2.31 on Mg (nominally +2), -1.06 on Br (nominally -1), +1.28 on Rb (nominally +1) and +0.66 on Au (nominally +1). A Born charge differs from the ion's own charge because electrons shift along the bonds as their lengths change. The nominal charges are only those assumed for the formula, and needn't be the ions' own.

## The lattice's part

In a slow field the ions move too, along the modes that were calculated for the vibrations at Γ. A mode with the mass-weighted eigenvector e has the dipole p(α) = Σ Z*(αβ) e(β)/√m, summed over the atoms, and adds 4π(e²/4πε₀) p(α) p(β)/(V ω²) to the permittivity, where e²/4πε₀ = 14.400 eV Å.

For the mode that adds most, at 162 cm⁻¹ (A), |p|² is 0.44056 e²/amu, ω² is 0.09628 eV/Å²/amu and V is 834.66 Å³. So it adds 4π × 14.400 × 0.44056/(834.66 × 0.09628) = 0.992 to the trace, or 0.331 to the mean. All the real modes that carry a dipole follow.

| cm⁻¹ | Symmetry | Dipole p (e/√amu) | Δε xx | yy | zz | yz | xz | xy | Mean |
| --- | --- | --- | --- | --- | --- | --- | --- | --- | --- |
| 23.9 | A | 0.0387 -0.0012 0.0031 | 0.154 | 0.000 | 0.001 | 0.000 | 0.012 | -0.005 | 0.052 |
| 26.8 | A | 0.0034 -0.0172 -0.0183 | 0.001 | 0.024 | 0.028 | 0.026 | -0.005 | -0.005 | 0.018 |
| 29.7 | A | 0.0020 -0.0150 -0.0307 | 0.000 | 0.015 | 0.063 | 0.031 | -0.004 | -0.002 | 0.026 |
| 30.1 | A | 0.0185 0.0240 -0.0218 | 0.022 | 0.037 | 0.031 | -0.034 | -0.026 | 0.029 | 0.030 |
| 34.0 | A | -0.0287 -0.0103 0.0430 | 0.042 | 0.005 | 0.094 | -0.023 | -0.063 | 0.015 | 0.047 |
| 35.5 | A | -0.0411 0.0247 -0.0105 | 0.079 | 0.029 | 0.005 | -0.012 | 0.020 | -0.047 | 0.038 |
| 37.5 | A | -0.0318 0.0089 0.0265 | 0.042 | 0.003 | 0.029 | 0.010 | -0.035 | -0.012 | 0.025 |
| 39.5 | A | 0.0215 -0.0014 0.0005 | 0.017 | 0.000 | 0.000 | 0.000 | 0.000 | -0.001 | 0.006 |
| 40.7 | A | 0.0005 -0.0082 0.0211 | 0.000 | 0.002 | 0.016 | -0.006 | 0.000 | 0.000 | 0.006 |
| 41.8 | A | 0.0255 -0.0093 0.0005 | 0.022 | 0.003 | 0.000 | 0.000 | 0.000 | -0.008 | 0.008 |
| 44.1 | A | -0.0408 -0.0323 -0.0032 | 0.050 | 0.032 | 0.000 | 0.003 | 0.004 | 0.040 | 0.027 |
| 47.1 | A | 0.0528 -0.0027 0.0246 | 0.074 | 0.000 | 0.016 | -0.002 | 0.034 | -0.004 | 0.030 |
| 48.7 | A | 0.0065 -0.0215 -0.0252 | 0.001 | 0.012 | 0.016 | 0.014 | -0.004 | -0.003 | 0.009 |
| 49.9 | A | 0.0730 -0.0195 0.0147 | 0.126 | 0.009 | 0.005 | -0.007 | 0.025 | -0.034 | 0.047 |
| 50.5 | A | 0.0609 -0.0471 0.0373 | 0.086 | 0.051 | 0.032 | -0.040 | 0.052 | -0.066 | 0.056 |
| 53.4 | A | -0.0117 -0.0283 -0.0354 | 0.003 | 0.017 | 0.026 | 0.021 | 0.009 | 0.007 | 0.015 |
| 54.5 | A | -0.0109 -0.0260 -0.0216 | 0.002 | 0.013 | 0.009 | 0.011 | 0.005 | 0.006 | 0.008 |
| 56.1 | A | -0.0782 0.0506 -0.0611 | 0.115 | 0.048 | 0.070 | -0.058 | 0.089 | -0.074 | 0.077 |
| 57.1 | A | -0.1156 0.0192 0.0853 | 0.241 | 0.007 | 0.131 | 0.030 | -0.178 | -0.040 | 0.127 |
| 57.7 | A | 0.1044 0.0939 -0.0104 | 0.193 | 0.156 | 0.002 | -0.017 | -0.019 | 0.174 | 0.117 |
| 59.0 | A | 0.0225 -0.0056 -0.0210 | 0.009 | 0.001 | 0.008 | 0.002 | -0.008 | -0.002 | 0.006 |
| 61.8 | A | -0.0121 -0.0046 0.0744 | 0.002 | 0.000 | 0.086 | -0.005 | -0.014 | 0.001 | 0.029 |
| 62.3 | A | 0.0135 -0.0249 0.0577 | 0.003 | 0.009 | 0.051 | -0.022 | 0.012 | -0.005 | 0.021 |
| 64.2 | A | -0.0427 -0.0320 0.0459 | 0.026 | 0.015 | 0.030 | -0.021 | -0.028 | 0.020 | 0.024 |
| 65.4 | A | 0.0787 -0.0258 -0.0287 | 0.085 | 0.009 | 0.011 | 0.010 | -0.031 | -0.028 | 0.035 |
| 66.5 | A | -0.0406 0.0035 -0.0182 | 0.022 | 0.000 | 0.004 | -0.001 | 0.010 | -0.002 | 0.009 |
| 68.6 | A | 0.0045 0.0141 -0.0010 | 0.000 | 0.003 | 0.000 | 0.000 | 0.000 | 0.001 | 0.001 |
| 70.2 | A | -0.0933 0.0080 0.0014 | 0.104 | 0.001 | 0.000 | 0.000 | -0.002 | -0.009 | 0.035 |
| 71.8 | A | -0.0970 0.0040 0.0263 | 0.108 | 0.000 | 0.008 | 0.001 | -0.029 | -0.004 | 0.039 |
| 73.0 | A | -0.0575 -0.0532 -0.1097 | 0.037 | 0.031 | 0.133 | 0.065 | 0.070 | 0.034 | 0.067 |
| 75.8 | A | -0.0743 -0.0761 0.0647 | 0.057 | 0.059 | 0.043 | -0.051 | -0.049 | 0.058 | 0.053 |
| 76.9 | A | -0.0446 0.0139 0.0311 | 0.020 | 0.002 | 0.010 | 0.004 | -0.014 | -0.006 | 0.010 |
| 78.1 | A | 0.0322 -0.0594 -0.0933 | 0.010 | 0.034 | 0.084 | 0.054 | -0.029 | -0.019 | 0.043 |
| 79.8 | A | -0.1062 -0.0847 -0.0224 | 0.105 | 0.066 | 0.005 | 0.018 | 0.022 | 0.083 | 0.059 |
| 82.5 | A | 0.0463 -0.1399 0.0627 | 0.019 | 0.169 | 0.034 | -0.076 | 0.025 | -0.056 | 0.074 |
| 83.7 | A | -0.0412 0.0923 0.0699 | 0.014 | 0.072 | 0.041 | 0.054 | -0.024 | -0.032 | 0.042 |
| 85.4 | A | -0.0276 -0.0129 0.0351 | 0.006 | 0.001 | 0.010 | -0.004 | -0.008 | 0.003 | 0.006 |
| 86.5 | A | 0.0435 -0.0197 0.0148 | 0.015 | 0.003 | 0.002 | -0.002 | 0.005 | -0.007 | 0.007 |
| 88.6 | A | 0.0276 0.0697 0.0998 | 0.006 | 0.036 | 0.075 | 0.052 | 0.021 | 0.014 | 0.039 |
| 88.9 | A | 0.0130 0.0297 0.0052 | 0.001 | 0.007 | 0.000 | 0.001 | 0.001 | 0.003 | 0.003 |
| 91.4 | A | 0.0340 0.0187 -0.0282 | 0.008 | 0.002 | 0.006 | -0.004 | -0.007 | 0.004 | 0.005 |
| 93.9 | A | 0.0508 -0.0860 0.0828 | 0.017 | 0.049 | 0.046 | -0.048 | 0.028 | -0.029 | 0.037 |
| 94.8 | A | -0.0421 -0.0048 -0.1457 | 0.012 | 0.000 | 0.139 | 0.005 | 0.040 | 0.001 | 0.050 |
| 96.0 | A | 0.0374 -0.1408 0.0137 | 0.009 | 0.127 | 0.001 | -0.012 | 0.003 | -0.034 | 0.046 |
| 96.4 | A | 0.0539 -0.1570 -0.0720 | 0.018 | 0.156 | 0.033 | 0.072 | -0.025 | -0.054 | 0.069 |
| 100.6 | A | -0.0600 0.0151 -0.0572 | 0.021 | 0.001 | 0.019 | -0.005 | 0.020 | -0.005 | 0.014 |
| 101.8 | A | -0.0323 -0.1988 0.1737 | 0.006 | 0.225 | 0.172 | -0.196 | -0.032 | 0.037 | 0.134 |
| 103.1 | A | 0.0403 0.0993 0.1384 | 0.009 | 0.055 | 0.106 | 0.076 | 0.031 | 0.022 | 0.057 |
| 104.6 | A | -0.0465 0.1790 0.0270 | 0.012 | 0.173 | 0.004 | 0.026 | -0.007 | -0.045 | 0.063 |
| 104.9 | A | 0.0300 0.1592 0.0207 | 0.005 | 0.136 | 0.002 | 0.018 | 0.003 | 0.026 | 0.048 |
| 106.8 | A | 0.0103 -0.0861 0.0108 | 0.001 | 0.038 | 0.001 | -0.005 | 0.001 | -0.005 | 0.013 |
| 109.7 | A | 0.0861 -0.1299 -0.0045 | 0.036 | 0.083 | 0.000 | 0.003 | -0.002 | -0.055 | 0.040 |
| 113.3 | A | -0.0514 0.0194 0.0095 | 0.012 | 0.002 | 0.000 | 0.001 | -0.002 | -0.005 | 0.005 |
| 115.0 | A | 0.0098 -0.0455 -0.0321 | 0.000 | 0.009 | 0.005 | 0.007 | -0.001 | -0.002 | 0.005 |
| 118.6 | A | 0.0164 -0.0096 0.0023 | 0.001 | 0.000 | 0.000 | 0.000 | 0.000 | -0.001 | 0.001 |
| 120.5 | A | -0.0436 -0.0358 0.0042 | 0.008 | 0.005 | 0.000 | -0.001 | -0.001 | 0.006 | 0.004 |
| 124.9 | A | -0.0041 -0.0626 -0.0179 | 0.000 | 0.015 | 0.001 | 0.004 | 0.000 | 0.001 | 0.005 |
| 139.4 | A | 0.0539 -0.0820 -0.0284 | 0.009 | 0.020 | 0.002 | 0.007 | -0.005 | -0.013 | 0.011 |
| 140.4 | A | 0.0192 0.0895 -0.0059 | 0.001 | 0.024 | 0.000 | -0.002 | 0.000 | 0.005 | 0.008 |
| 147.2 | A | -0.0015 -0.0464 -0.0490 | 0.000 | 0.006 | 0.007 | 0.006 | 0.000 | 0.000 | 0.004 |
| 154.1 | A | -0.0216 -0.1282 -0.0110 | 0.001 | 0.041 | 0.000 | 0.003 | 0.001 | 0.007 | 0.014 |
| 161.8 | A | 0.1350 -0.6495 -0.0224 | 0.041 | 0.950 | 0.001 | 0.033 | -0.007 | -0.197 | 0.331 |
| 164.2 | A | 0.1043 -0.4357 -0.0013 | 0.024 | 0.415 | 0.000 | 0.001 | 0.000 | -0.099 | 0.146 |
| 169.1 | A | 0.0436 -0.1838 -0.0252 | 0.004 | 0.070 | 0.001 | 0.010 | -0.002 | -0.017 | 0.025 |
| 185.6 | A | 0.0127 0.0414 -0.0039 | 0.000 | 0.003 | 0.000 | 0.000 | 0.000 | 0.001 | 0.001 |
| 191.9 | A | 0.0124 0.0180 -0.0087 | 0.000 | 0.001 | 0.000 | 0.000 | 0.000 | 0.000 | 0.000 |
| 195.3 | A | -0.2362 -0.0375 0.0074 | 0.086 | 0.002 | 0.000 | 0.000 | -0.003 | 0.014 | 0.029 |
| 197.6 | A | 0.3333 0.0441 0.0109 | 0.168 | 0.003 | 0.000 | 0.001 | 0.005 | 0.022 | 0.057 |
| 208.3 | A | 0.7503 0.1848 0.0153 | 0.765 | 0.046 | 0.000 | 0.004 | 0.016 | 0.188 | 0.271 |
| 219.5 | A | -0.0472 -0.2973 0.1000 | 0.003 | 0.108 | 0.012 | -0.036 | -0.006 | 0.017 | 0.041 |
| 221.8 | A | 0.0635 -0.0311 0.0814 | 0.005 | 0.001 | 0.008 | -0.003 | 0.006 | -0.002 | 0.005 |
| 230.7 | A | -0.1770 -0.1880 -0.0847 | 0.035 | 0.039 | 0.008 | 0.018 | 0.017 | 0.037 | 0.027 |
| 233.9 | A | -0.0030 0.0967 0.2736 | 0.000 | 0.010 | 0.081 | 0.029 | -0.001 | 0.000 | 0.030 |
| 234.9 | A | 0.0254 -0.0424 -0.1599 | 0.001 | 0.002 | 0.027 | 0.007 | -0.004 | -0.001 | 0.010 |
| 242.5 | A | -0.2427 -0.0102 0.0575 | 0.059 | 0.000 | 0.003 | -0.001 | -0.014 | 0.002 | 0.021 |
| 246.6 | A | -0.1038 0.2404 -0.0636 | 0.010 | 0.056 | 0.004 | -0.015 | 0.006 | -0.024 | 0.023 |
| 261.5 | A | -0.4132 0.0014 -0.0912 | 0.147 | 0.000 | 0.007 | 0.000 | 0.032 | -0.001 | 0.051 |
| 263.9 | A | 0.0690 -0.0024 -0.3630 | 0.004 | 0.000 | 0.112 | 0.001 | -0.021 | 0.000 | 0.039 |
| 270.5 | A | 0.0205 0.0238 -0.0819 | 0.000 | 0.000 | 0.005 | -0.002 | -0.001 | 0.000 | 0.002 |
| 284.9 | A | -0.1324 0.0061 0.1141 | 0.013 | 0.000 | 0.009 | 0.001 | -0.011 | -0.001 | 0.007 |
| 286.8 | A | -0.0613 0.0200 -0.9029 | 0.003 | 0.000 | 0.585 | -0.013 | 0.040 | -0.001 | 0.196 |

With ε∞, the static permittivity is:

```
 6.912  -0.187   0.030
-0.187   7.281   0.088
 0.030   0.088   6.126
```

Its principal values are 6.12, 6.84 and 7.36, with a mean of 6.77, of which the lattice gives 49%. It is the value at fixed cell shape, harmonic and at 0 K.

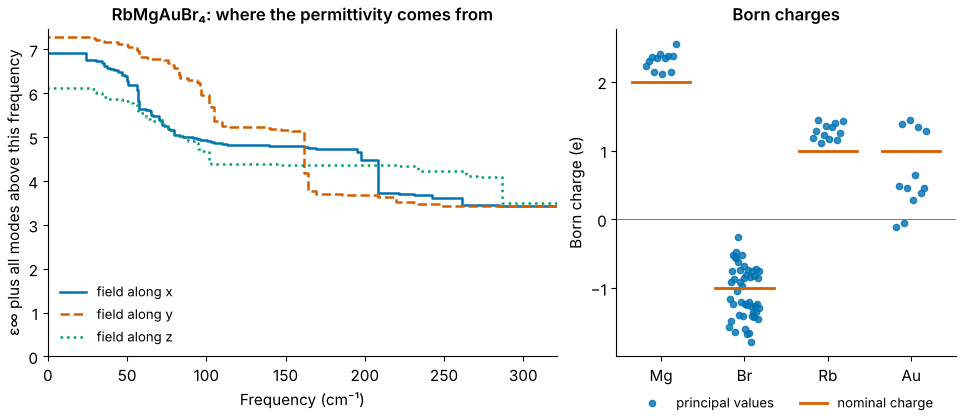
Left: the diagonal entries of the permittivity of polymorph S3 of RbMgAuBr4, as ε∞ plus what each real polar mode adds, summed from the highest mode down, so that they reach the static values at zero frequency. Right: the three principal values of the Born charge of each site, by element.

## Longitudinal modes

A long longitudinal wave of polarisation carries its own field, which stiffens it. For a wave along the unit vector q, the dynamical matrix gains 4π(e²/4πε₀) (q·p)(q·p)′/(V q·ε∞·q) between any two polar modes. The table has the polar modes' frequencies in cm⁻¹, in order, without that field and for waves along each axis. A row needn't be one mode throughout, since the field mixes them.

| No field | q along x | q along y | q along z |
| --- | --- | --- | --- |
| 23.9 | 24.2 | 23.9 | 23.9 |
| 26.8 | 26.8 | 26.8 | 26.8 |
| 29.7 | 29.7 | 29.8 | 29.9 |
| 30.1 | 30.2 | 30.2 | 30.2 |
| 34.0 | 34.1 | 34.0 | 34.2 |
| 35.5 | 35.7 | 35.6 | 35.5 |
| 37.5 | 37.7 | 37.6 | 37.6 |
| 39.5 | 39.6 | 39.5 | 39.5 |
| 40.7 | 40.7 | 40.7 | 40.8 |
| 41.8 | 41.9 | 41.8 | 41.8 |
| 44.1 | 44.2 | 44.2 | 44.1 |
| 47.1 | 47.3 | 47.1 | 47.2 |
| 48.7 | 48.7 | 48.7 | 48.7 |
| 49.9 | 50.2 | 50.0 | 50.0 |
| 50.5 | 50.9 | 50.7 | 50.6 |
| 53.4 | 53.5 | 53.5 | 53.5 |
| 54.5 | 54.5 | 54.6 | 54.6 |
| 56.1 | 56.3 | 56.2 | 56.3 |
| 57.1 | 57.4 | 57.1 | 57.7 |
| 57.7 | 58.9 | 58.3 | 57.8 |
| 59.0 | 59.7 | 59.0 | 59.0 |
| 61.8 | 61.8 | 61.8 | 62.0 |
| 62.3 | 62.3 | 62.4 | 62.8 |
| 64.2 | 64.3 | 64.3 | 64.4 |
| 65.4 | 65.9 | 65.4 | 65.5 |
| 66.5 | 66.7 | 66.5 | 66.6 |
| 68.6 | 68.6 | 68.6 | 68.6 |
| 70.2 | 70.7 | 70.2 | 70.2 |
| 71.8 | 72.5 | 71.8 | 71.8 |
| 73.0 | 73.5 | 73.1 | 73.7 |
| 75.8 | 76.2 | 76.0 | 76.0 |
| 76.9 | 77.1 | 76.9 | 77.0 |
| 78.1 | 78.2 | 78.3 | 78.8 |
| 79.8 | 80.9 | 80.0 | 79.8 |
| 82.5 | 82.8 | 83.1 | 82.7 |
| 83.7 | 83.9 | 84.3 | 84.0 |
| 85.4 | 85.4 | 85.4 | 85.5 |
| 86.5 | 86.7 | 86.6 | 86.6 |
| 88.6 | 88.7 | 88.8 | 88.9 |
| 88.9 | 88.9 | 89.0 | 89.2 |
| 91.4 | 91.5 | 91.4 | 91.4 |
| 93.9 | 94.1 | 94.1 | 94.1 |
| 94.8 | 94.9 | 94.8 | 95.7 |
| 96.0 | 96.1 | 96.2 | 96.0 |
| 96.4 | 96.7 | 97.5 | 97.0 |
| 100.6 | 100.8 | 100.6 | 100.7 |
| 101.8 | 101.9 | 102.5 | 102.6 |
| 103.1 | 103.2 | 103.4 | 104.5 |
| 104.6 | 104.7 | 104.7 | 104.8 |
| 104.9 | 105.0 | 106.5 | 106.7 |
| 106.8 | 106.8 | 108.3 | 107.5 |
| 109.7 | 110.2 | 112.2 | 109.7 |
| 113.3 | 113.5 | 113.4 | 113.4 |
| 115.0 | 115.0 | 115.2 | 115.1 |
| 118.6 | 118.6 | 118.6 | 118.6 |
| 120.5 | 120.6 | 120.6 | 120.5 |
| 124.9 | 124.9 | 125.0 | 124.9 |
| 139.4 | 139.5 | 139.6 | 139.5 |
| 140.4 | 140.4 | 140.7 | 140.4 |
| 147.2 | 147.2 | 147.2 | 147.3 |
| 154.1 | 154.1 | 154.3 | 154.1 |
| 161.8 | 162.3 | 163.4 | 161.8 |
| 164.2 | 164.6 | 168.7 | 164.2 |
| 169.1 | 169.2 | 185.4 | 169.1 |
| 185.6 | 185.6 | 191.0 | 185.6 |
| 191.9 | 191.9 | 192.1 | 191.9 |
| 195.3 | 195.8 | 195.6 | 195.3 |
| 197.6 | 199.2 | 197.9 | 197.6 |
| 208.3 | 219.5 | 210.2 | 208.3 |
| 219.5 | 221.6 | 221.8 | 219.7 |
| 221.8 | 226.2 | 224.7 | 222.0 |
| 230.7 | 233.7 | 232.8 | 230.8 |
| 233.9 | 233.9 | 234.7 | 234.5 |
| 234.9 | 235.0 | 236.1 | 236.5 |
| 242.5 | 245.2 | 242.5 | 242.6 |
| 246.6 | 247.9 | 251.8 | 246.7 |
| 261.5 | 263.8 | 261.5 | 261.6 |
| 263.9 | 270.4 | 263.9 | 266.0 |
| 270.5 | 272.8 | 270.5 | 270.6 |
| 284.9 | 286.0 | 284.9 | 284.9 |
| 286.8 | 287.5 | 286.8 | 314.5 |

The Lyddane–Sachs–Teller relation checks the bookkeeping: the product of the squared frequencies with the field, over that without it, has to equal ε(0)/ε∞ along q. Along x the product is 2.010, and 6.912/3.439 = 2.010. Along y the product is 2.127, and 7.281/3.423 = 2.127. Along z the product is 1.746, and 6.126/3.508 = 1.746.

Over all directions the highest polar vibration reaches 315 cm⁻¹, against 287 without the field.

## Error bars

The mean of ε∞ is 3.46 ± 0.02. Worked out again, it changes by 0.013 with ε∞ raised by the program's estimate of its error.

The mean static permittivity is 6.77 ± 0.36. Worked out again, it changes by 0.019 with every frequency raised by 0.26%, as the tests moved the first frozen mode, with its noise added in quadrature; by 0.357 with the Born charges raised by the program's estimate of their error; by 0.013 with ε∞ raised by the program's estimate of its error. In quadrature those give 0.358.

The error bars are numerical, and rounded up. They leave out the functional's own error, which is usually the larger, and all effects of temperature.

```
Our DFT code, r²SCAN, ε∞ and the Born charges: 28 atoms (P1 at rest), 3×2×2 k-points, 500 eV, 75 s on one NVIDIA GB200 GPU
```

## Limits

The static value is harmonic, at 0 K and fixed cell shape, and leaves out any conduction by ions or electrons.
